# Growing a film: the amorphous limit and substrates: Y2V4Cu3O16, polymorph S4

The nominal charges in Y2V4Cu3O16 are Y +3, V +5, Cu +2 and O -2.

Five copies of S1, of 100 atoms each, were melted in the learned potential at 2500 K, which is superheated and no melting point, and held there for 8 ps. Each liquid was relaxed as it stood, and also cooled from 1875 to 500 K at 43 K/ps and then relaxed.

To melt it, the crystal was expanded and heated in steps. The slowest element's mean square displacement in each step, as the median of the five, and then in each held liquid over its second half:
```
1200 K  0.74 Å²
1600 K  0.75 Å²
2000 K  1.82 Å²
2500 K  4.11 Å²
in the liquids: 6.4 5.9 3.7 5.0 7.2 Å²
```

Energies in meV/atom at 0 K. Strongest Bragg peak (S1 has 0.56; above 0.5 not counted as a glass). Share of the nominal anions bonded to another one.
```
melt  quench   E - E(S1)  V/V(S1)  Bragg peak  paired anions
   1  at once     +202.3     1.23        0.16           0.09
   2  at once     +203.7     1.18        0.13           0.06
   3  at once     +153.2     1.14        0.18           0.03
   4  at once     +196.8     1.18        0.19           0.03
   5  at once     +172.0     1.13        0.14           0.06
   1  cooled      +132.3     1.18        0.21           0.03
   2  cooled      +136.3     1.23        0.16           0.03
   3  cooled      +138.8     1.19        0.12           0.03
   4  cooled      +134.8     1.15        0.21           0.03
   5  cooled      +162.3     1.24        0.14           0.09
at once: 5 glasses, lowest +153.2, mean +185.6, standard deviation 22.2
cooled: 5 glasses, lowest +132.3, mean +140.9, standard deviation 12.2
```

The samples are small and were cooled in picoseconds, so a real amorphous film would lie lower, and the limit is an upper bound. The standard deviation is between melts, and leaves out the error of the potential. Only lattices were compared, with nothing calculated of the interface or of reactions at it. Matches in large cells often arise by chance.

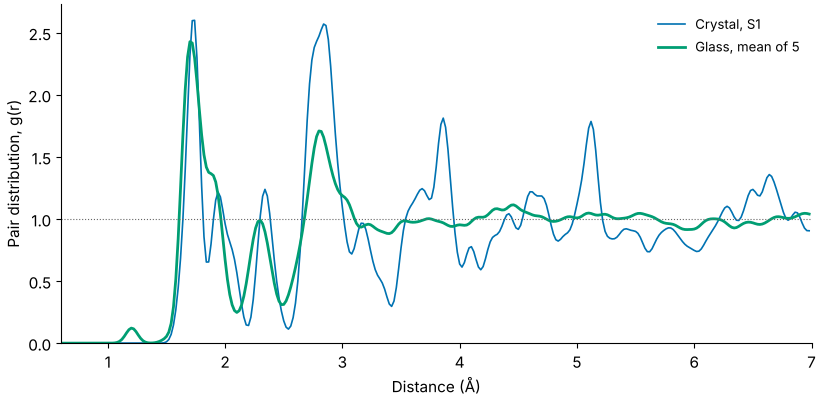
The pair distribution of all atoms in S1 and in the cooled glasses, broadened by 0.05 Å.

Each close polymorph's matches follow. Planes are indexed in the conventional cell on the first line, and a positive strain stretches the film.

```
S4: P1, a b c 5.122 6.501 9.886, angles 99.7 99.7 112.5, from DFT
substrate  face        film plane  cells, film:substrate  area (Å²)  film's strains (%)
MgO        (1 1 0)     (0 1 0)                       1:4       49.6  +0.15 -0.80
TiO2       (0 0 1)     (1 0 -1)                      1:3       63.0  +1.98 -1.85
MgF2       (0 0 1)     (1 0 -1)                      1:3       63.3  +2.26 -1.59
CdTe       (0 0 1)     (1 0 -1)                      1:3       63.8  +2.65 -1.21
KBr        (0 0 1)     (1 0 -1)                      1:3       64.1  +2.86 -1.00
CaF2       (1 1 1)     (1 0 -1)                      1:5       63.4  +2.90 -2.07
substrates that match: 10 of 29, the first 6 shown
```

```
S5: P-1, a b c 5.117 9.876 11.998, angles 75.2 89.1 80.3, from DFT
substrate  face        film plane  cells, film:substrate  area (Å²)  film's strains (%)
MgO        (1 1 0)     (0 0 1)                       1:4       49.6  +0.25 -0.72
Cu         (1 1 1)     (0 1 -1)                     1:16       87.8  +2.06 -2.68
InP        (1 1 0)     (0 0 1)                       2:4       98.0  -0.33 -1.30
Ge         (1 1 0)     (1 0 0)                       1:5      113.0  +0.31 -1.63
GaAs       (1 1 0)     (1 0 0)                       1:5      112.8  +0.22 -1.71
KTaO3      (1 1 0)     (1 0 0)                       1:5      112.1  -0.10 -2.03
substrates that match: 6 of 29
```

```
S1: P-1, a b c 5.113 6.484 9.891, angles 100.4 100.1 111.5, from DFT
substrate  face        film plane  cells, film:substrate  area (Å²)  film's strains (%)
MgO        (1 1 0)     (0 1 0)                       1:4       49.6  +0.31 -0.74
CaF2       (1 1 1)     (1 -1 0)                      1:5       63.4  +2.43 -0.46
TiO2       (0 0 1)     (1 0 -1)                      1:3       63.0  +2.73 -1.78
Si         (1 1 1)     (1 -1 0)                      1:5       63.9  +2.84 -0.06
Cu         (1 1 1)     (1 0 0)                      1:12       65.9  +2.84 +1.57
GaP        (1 1 1)     (1 -1 0)                      1:5       64.1  +2.93 +0.03
substrates that match: 7 of 29, the first 6 shown
```

```
S3: P1, a b c 5.121 6.492 18.838, angles 86.6 87.9 68.0, from DFT
substrate  face        film plane  cells, film:substrate  area (Å²)  film's strains (%)
MgO        (1 1 1)     (0 0 1)                       2:8       60.7  +0.64 -2.13
Cu         (1 1 1)     (0 1 1)                      1:18       98.8  +1.22 -2.11
Al2O3      (0 1 -1 2)  (0 1 0)                       1:4       97.2  +2.36 -1.47
Au         (1 1 1)     (0 1 -2)                     1:16      116.6  +1.85 -2.10
substrates that match: 4 of 29
```

```
S7: P1, a b c 5.126 6.526 18.918, angles 86.1 87.9 67.1, from DFT
substrate  face        film plane  cells, film:substrate  area (Å²)  film's strains (%)
MgO        (1 1 1)     (0 0 1)                       2:8       60.7  +0.06 -1.56
Al2O3      (0 1 -1 2)  (0 1 0)                       1:4       97.2  +2.03 -1.68
Cu         (1 1 1)     (0 1 1)                      1:18       98.8  +1.33 -2.41
Au         (1 1 1)     (0 1 -2)                     1:16      116.6  +1.47 -2.50
substrates that match: 4 of 29
```

```
S8: P-1, a b c 5.143 6.534 9.880, angles 73.5 80.6 67.4, from DFT
substrate  face        film plane  cells, film:substrate  area (Å²)  film's strains (%)
MgO        (1 1 0)     (0 1 0)                       1:4       49.6  +0.05 -1.16
KBr        (0 0 1)     (1 1 1)                       1:3       64.1  +1.73 -1.64
CdTe       (0 0 1)     (1 1 1)                       1:3       63.8  +1.52 -1.84
GaP        (1 1 1)     (1 1 1)                       1:5       64.1  +1.95 -1.92
Si         (1 1 1)     (1 1 1)                       1:5       63.9  +1.86 -2.00
MgF2       (0 0 1)     (1 1 1)                       1:3       63.3  +1.13 -2.22
substrates that match: 11 of 29, the first 6 shown
```

```
S6: P-1, a b c 5.116 6.500 18.888, angles 86.5 87.9 67.7, from DFT
substrate  face        film plane  cells, film:substrate  area (Å²)  film's strains (%)
MgO        (1 1 1)     (0 0 1)                       2:8       60.7  +0.53 -1.86
Cu         (1 1 1)     (0 1 1)                      1:18       98.8  +1.15 -2.14
Al2O3      (0 1 -1 2)  (0 1 0)                       1:4       97.2  +2.20 -1.48
Au         (1 1 1)     (0 1 -2)                     1:16      116.6  +1.70 -2.09
substrates that match: 4 of 29
```

```
S2: P-1, a b c 5.641 6.192 9.225, angles 92.1 97.3 107.2, from DFT
substrate  face        film plane  cells, film:substrate  area (Å²)  film's strains (%)
AlN        (0 0 0 1)   (0 0 1)                       2:8       66.6  +1.03 -1.18
SiC        (0 0 0 1)   (0 0 1)                       2:8       65.5  +0.14 -2.06
Pt         (1 1 1)     (0 0 1)                      2:10       66.8  +2.98 -2.78
KTaO3      (0 0 1)     (0 1 1)                       1:4       63.4  +2.74 -2.99
Cu         (1 1 1)     (0 1 0)                      2:18       98.8  -1.59 -2.72
BaF2       (0 0 1)     (1 0 0)                       2:6      114.1  +1.85 -1.91
substrates that match: 8 of 29, the first 6 shown
```

```
S9: P-1, a b c 5.623 6.276 9.881, angles 71.5 81.6 72.5, from DFT
substrate  face        film plane  cells, film:substrate  area (Å²)  film's strains (%)
KCl        (0 0 1)     (1 0 0)                       1:3       58.2  -0.27 -0.73
BaF2       (0 0 1)     (1 0 0)                       1:3       57.0  -1.30 -1.76
KTaO3      (1 1 1)     (0 1 1)                       1:2       54.9  +1.86 -2.88
AlN        (0 0 0 1)   (0 0 1)                       2:8       66.6  +0.83 -1.81
Pt         (1 1 1)     (0 0 1)                      2:10       66.8  +1.66 -2.34
SiC        (0 0 0 1)   (0 0 1)                       2:8       65.5  -0.06 -2.68
substrates that match: 12 of 29, the first 6 shown
```

Those substrates' conventional cells, in Å, as relaxed in r²SCAN+rVV10:
```
MgO      Fm-3m     4.187 4.187 4.187
TiO2     P4_2/mnm  4.583 4.583 2.951
MgF2     P4_2/mnm  4.595 4.595 3.030
CdTe     F-43m     6.523 6.523 6.523
KBr      Fm-3m     6.537 6.537 6.537
CaF2     Fm-3m     5.413 5.413 5.413
Cu       Fm-3m     3.561 3.561 3.561
InP      F-43m     5.887 5.887 5.887
Ge       Fd-3m     5.654 5.654 5.654
GaAs     F-43m     5.649 5.649 5.649
KTaO3    Pm-3m     3.982 3.982 3.982
Si       Fd-3m     5.434 5.434 5.434
GaP      F-43m     5.439 5.439 5.439
Al2O3    R-3c      4.750 4.750 12.962
Au       Fm-3m     4.103 4.103 4.103
AlN      P6_3mc    3.101 3.101 4.969
SiC      P6_3mc    3.074 3.074 10.063
Pt       Fm-3m     3.929 3.929 3.929
BaF2     Fm-3m     6.166 6.166 6.166
KCl      Fm-3m     6.230 6.230 6.230
```
